# Compression and biaxial strain: Y2Ti3Pb3H30, polymorph S15

The nominal charges in Y2Ti3Pb3H30 are Y +3, Ti +4, Pb +4 and H -1.

## Compression and biaxial strain of Y2Ti3Pb3H30, polymorph S15

The elastic constants hold for small strains. These calculations go further, to see how the crystal stiffens under pressure, which of its bonds give way, and what it would cost to hold it to a substrate.

### The set-up

The settings and the unstrained structure are those of the elastic constants: VASP with plane waves up to 600 eV and r²SCAN+rVV10, in a cell of 38 atoms with a 13×12×1 k-mesh. In this calculation the cell at rest has no gap, so every cell's levels are filled by linear tetrahedra, whether or not its distortion opens one. There is no spin polarisation or spin–orbit coupling. Normal stresses first have the finite basis's offset taken off, which the strained cells put at 0.504 GPa, with tension positive, times the unstrained volume over the cell's own. The unstrained cell keeps a stress of -0.006 -0.039 -0.003 0.007 -0.004 -0.002 GPa, with tension positive and in the order xx, yy, zz, yz, xz, xy. All pressures, stresses and energies here are counted from the unstrained cell's. A relaxation starts from a guess in the open learned potential PET-OMat, as far as that stays near the start, and DFT takes it to forces under 10 meV/Å, or 20 after eight points. One that doesn't get there may end by repeating its best geometry. For each point the listings have VASP's last cycle, its energy in eV and its stress, and then the largest force. The stress is in kbar, in the order xx, yy, zz, xy, yz, zx, and is positive in compression, so a tenth of the mean of the first three is a pressure in GPa. The unstrained cell's last point was:

```
DAV:  14    -0.361522089948E+03   -0.37635E-08   -0.38591E-08 10845   0.228E-03
   1 F= -.36152209E+03 E0= -.36152209E+03  d E =0.000000E+00
  in kB      -4.97856    -4.64803    -5.00700     0.01962    -0.07415     0.03940
```

### As a strained film

The (0 0 1) planes are the lattice's most widely spaced, with the normal (0.00, 0.00, 1.00), and are the one orientation tried for a film. That plane is stretched or squeezed equally in all directions, as a substrate would hold it, with a positive misfit for a stretch, while the atoms, the thickness and the tilt of the cell's third axis relax. The cell is bulk crystal, with no surface or interface.

At a misfit of -2.0% the points were:

```
point 1
DAV:  28    -0.361382714893E+03    0.92350E-06   -0.13691E-06 16860   0.737E-03
   1 F= -.36138271E+03 E0= -.36138271E+03  d E =0.000000E+00
  in kB      21.18073    18.87258    10.28654    -0.91897    -0.04882     0.17038
  largest force 494.3 meV/Å
point 2
DAV:  22    -0.361430976034E+03   -0.76915E-06   -0.62641E-06 18270   0.785E-03
   1 F= -.36143098E+03 E0= -.36143098E+03  d E =0.000000E+00
  in kB      12.49342    12.95965    -1.87796     0.02343    -0.05636     0.31014
  largest force 50.6 meV/Å
point 3
DAV:  20    -0.361434890648E+03    0.15992E-05   -0.45817E-06 17745   0.113E-02
   1 F= -.36143489E+03 E0= -.36143489E+03  d E =0.000000E+00
  in kB       9.74015    11.04670    -4.98674     0.06214    -0.07228     0.17052
  largest force 47.6 meV/Å
point 4
DAV:  10    -0.361432751070E+03    0.14834E-05   -0.52721E-06 19710   0.155E-02
   1 F= -.36143275E+03 E0= -.36143275E+03  d E =0.000000E+00
  in kB       9.14926    10.55201    -5.54475     0.08067    -0.11965     0.19088
  largest force 117.2 meV/Å
point 5
DAV:  10    -0.361435262355E+03    0.80286E-06   -0.24903E-06 12720   0.138E-02
   1 F= -.36143526E+03 E0= -.36143526E+03  d E =0.000000E+00
  in kB       9.68169    10.70113    -5.18338     0.04898    -0.09241     0.06555
  largest force 34.4 meV/Å
point 6
DAV:   9    -0.361435392651E+03   -0.38063E-06   -0.34351E-06 13740   0.125E-02
   1 F= -.36143539E+03 E0= -.36143539E+03  d E =0.000000E+00
  in kB       9.71940    10.77299    -5.07699     0.05204    -0.08041     0.07361
  largest force 16.1 meV/Å
point 7
DAV:   9    -0.361435406228E+03   -0.27871E-06   -0.37156E-06 12555   0.175E-02
   1 F= -.36143541E+03 E0= -.36143541E+03  d E =0.000000E+00
  in kB       9.75156    10.87748    -5.05992     0.06946    -0.08110     0.14482
  largest force 20.5 meV/Å
point 8
DAV:   9    -0.361435419509E+03    0.68525E-06   -0.62236E-06 12420   0.147E-02
   1 F= -.36143542E+03 E0= -.36143542E+03  d E =0.000000E+00
  in kB       9.75240    10.85525    -5.02906     0.05849    -0.08280     0.09215
  largest force 7.5 meV/Å
```

The last point's cell, positions and forces are:

```
  volume of cell :      435.39
      direct lattice vectors                 reciprocal lattice vectors
     3.224275451 -0.000941674  0.013204199     0.310164300 -0.000000698 -0.004175871
    -0.000001682  3.300269714 -0.000676812     0.000131439  0.303003387 -0.010486388
     0.550909727  1.415884277 40.918773925    -0.000100086  0.000005012  0.024439834

 POSITION                                       TOTAL-FORCE (eV/Angst)
 -----------------------------------------------------------------------------------
      1.27569      3.64548     18.72981        -0.000318      0.000296     -0.000246
      1.25863      3.66078     23.27944        -0.000233      0.000071     -0.000870
      2.87117      2.00654     20.46164        -0.000231      0.000159      0.000898
      1.63173      3.29232     18.18055         0.000406     -0.000556      0.000624
      3.21458      1.65278     25.57269         0.000096     -0.000380     -0.000661
      2.86998      2.01778     25.02389        -0.000133      0.000083      0.000823
      1.13495      1.79702      1.72530         0.000537      0.000048      0.000161
      1.66774      3.21402     40.48799         0.000235     -0.000068      0.000183
      1.62365      1.56466     37.24781        -0.000118     -0.000060      0.000468
      3.23464      1.56376     35.57093        -0.000369     -0.000182      0.000966
      1.62252      3.21476     35.49230        -0.000565     -0.000129      0.000494
      3.24306      3.21518     33.96050        -0.000301     -0.000109      0.000295
      3.24419      1.56308     40.49830         0.000194     -0.000029      0.000322
      2.76741      0.14692      1.61112         0.000026      0.000062      0.000217
      1.61669      3.21433     38.50552         0.000066     -0.000152      0.000414
      3.23615      1.56381     38.49693        -0.000071     -0.000088      0.000290
      3.24390      1.65282     16.51556         0.000455     -0.000632     -0.000081
      3.22614      1.64151     21.00372         0.000375     -0.000325     -0.000651
      1.59226      3.31192     27.26275         0.000577     -0.000582      0.000425
      1.28751      3.66329     27.84323        -0.000645      0.000724     -0.000241
      1.24975      3.22224     32.06320         0.003099      0.000003     -0.003612
      2.94850      1.99018     29.46187        -0.000330      0.000534     -0.000110
      1.61368      3.28933     22.74179         0.000129     -0.000112      0.000849
      1.60785      3.34426     13.70056         0.000223     -0.000770      0.000052
      3.24590      1.56406     32.58790        -0.000713     -0.000256      0.001798
      2.77773      0.14530      3.58750         0.000747      0.000203     -0.000548
      2.01671      3.22205     32.06448        -0.003357     -0.000046     -0.001933
      3.12922      1.74064     30.14063         0.000683     -0.000694      0.000592
      1.35222      3.58371     14.35885         0.000014      0.000389     -0.000042
      2.91837      1.97518     15.92950        -0.000610      0.000265      0.000313
      1.17743      0.14676      2.67352         0.007063      0.002073     -0.001355
      1.62197      1.56419     39.45441        -0.000044      0.000254      0.000804
      2.73587      1.79703      0.59815         0.001801      0.000461     -0.000536
      1.62738      1.56284     33.96195        -0.000235     -0.000393     -0.001347
      3.22725      3.21371     36.98816        -0.000892     -0.000247     -0.000780
      0.35926      1.79696      5.17087        -0.001605      0.001610      0.001841
      3.23781      1.79126     10.74386        -0.002519      0.000075      0.000601
      1.64207      3.43667      8.20114        -0.003434     -0.001498     -0.000419
 -----------------------------------------------------------------------------------
    total drift:                                0.003912      0.003822      0.002469
```

At a misfit of +2.0% the points were:

```
point 1
DAV:  31    -0.361397430702E+03    0.15186E-05   -0.50106E-06 16965   0.859E-03
   1 F= -.36139743E+03 E0= -.36139743E+03  d E =0.000000E+00
  in kB     -27.96409   -24.74549   -18.31516     0.91502    -0.11178    -0.05940
  largest force 449.3 meV/Å
point 2
DAV:  21    -0.361442522884E+03   -0.73663E-06   -0.81745E-06 17205   0.794E-03
   1 F= -.36144252E+03 E0= -.36144252E+03  d E =0.000000E+00
  in kB     -20.56267   -19.05941    -7.03896     0.02820    -0.07557    -0.27394
  largest force 44.9 meV/Å
point 3
DAV:  21    -0.361449350106E+03    0.11280E-05   -0.26157E-06 17955   0.880E-03
   1 F= -.36144935E+03 E0= -.36144935E+03  d E =0.000000E+00
  in kB     -18.84777   -17.46412    -5.00393     0.01345    -0.05325    -0.34877
  largest force 56.0 meV/Å
point 4
DAV:  11    -0.361453204102E+03    0.20063E-06   -0.65677E-06 22755   0.257E-02
   1 F= -.36145320E+03 E0= -.36145320E+03  d E =0.000000E+00
  in kB     -17.81976   -16.47506    -4.32011     0.04561    -0.07913    -0.12302
  largest force 25.0 meV/Å
point 5
DAV:  17    -0.361455743101E+03    0.16206E-05   -0.39278E-06 18255   0.984E-03
   1 F= -.36145574E+03 E0= -.36145574E+03  d E =0.000000E+00
  in kB     -17.51156   -16.11480    -3.99200     0.18416    -0.05204     0.15292
  largest force 46.3 meV/Å
point 6
DAV:  10    -0.361456793217E+03    0.13189E-05   -0.12377E-05 23400   0.218E-02
   1 F= -.36145679E+03 E0= -.36145679E+03  d E =0.000000E+00
  in kB     -17.81842   -16.43796    -4.62320     0.16256    -0.04524     0.04093
  largest force 15.6 meV/Å
point 7
DAV:  15    -0.361456823229E+03    0.95460E-06   -0.15193E-06 16470   0.837E-03
   1 F= -.36145682E+03 E0= -.36145682E+03  d E =0.000000E+00
  in kB     -18.11863   -16.69624    -5.14439     0.14194    -0.08363     0.09845
  largest force 10.6 meV/Å
point 8
DAV:   9    -0.361457000441E+03    0.13715E-05   -0.13167E-05 20235   0.190E-02
   1 F= -.36145700E+03 E0= -.36145700E+03  d E =0.000000E+00
  in kB     -18.05139   -16.61826    -5.06845     0.15423    -0.07243     0.08778
  largest force 14.9 meV/Å
point 9
DAV:   9    -0.361457002325E+03   -0.57698E-06   -0.21557E-06 12990   0.125E-02
   1 F= -.36145700E+03 E0= -.36145700E+03  d E =0.000000E+00
  in kB     -18.01955   -16.62439    -4.95083     0.16220    -0.07187     0.06963
  largest force 11.9 meV/Å
```

The last point's cell, positions and forces are:

```
  volume of cell :      455.56
      direct lattice vectors                 reciprocal lattice vectors
     3.355975183 -0.000979446 -0.019939398     0.297968065  0.000000366 -0.001332464
    -0.000003974  3.434974500  0.000055371     0.000020053  0.291123152 -0.010925164
     0.176714486  1.482991036 39.517629330     0.000150346 -0.000000408  0.025304505

 POSITION                                       TOTAL-FORCE (eV/Angst)
 -----------------------------------------------------------------------------------
      1.17285      3.78656     18.10062         0.000215     -0.000260     -0.000540
      1.10876      3.80938     22.48885         0.000503     -0.000383     -0.000835
      2.80923      2.09255     19.73462         0.001412     -0.001738      0.002604
      1.51871      3.43593     17.54333        -0.000637      0.000315      0.000743
      3.08485      1.73088     24.67208        -0.003258      0.003212     -0.004713
      2.76320      2.10874     24.11791         0.002734     -0.003037      0.004841
      1.26209      1.86886      1.65621        -0.000575      0.000079      0.000946
      1.41354      3.35046     39.09846        -0.000842      0.000033     -0.000500
      1.37134      1.63284     36.03077         0.000484      0.000080     -0.000135
      3.03685      1.63153     34.37752        -0.001835     -0.000051      0.000233
      1.35904      3.34991     34.32975        -0.000976     -0.000156     -0.000061
      3.03323      3.35062     32.85085        -0.002035     -0.000060      0.000272
      3.07516      1.63311     39.08440         0.000021     -0.000016     -0.000175
      2.95143      0.15036      1.51812        -0.000082      0.000127     -0.000059
      1.37607      3.35001     37.19645         0.000277      0.000036      0.000470
      3.05844      1.63144     37.17012        -0.000251      0.000035      0.000250
      3.21569      1.72991     15.93113        -0.001103      0.000601     -0.001105
      3.14934      1.71863     20.28020        -0.001764      0.001643     -0.002334
      1.37219      3.46605     26.27635        -0.002216      0.002109      0.003708
      1.09692      3.82496     26.86694         0.001754     -0.001643     -0.003403
      0.95284      3.35960     30.97088         0.000045     -0.000094      0.000222
      2.81933      2.08678     28.37095        -0.000140      0.002361     -0.004605
      1.44840      3.43811     21.94122        -0.000984      0.000520      0.001175
      1.53308      3.49777     13.19683        -0.000895     -0.000289     -0.000360
      3.01786      1.63138     31.49637        -0.001889     -0.000244      0.000434
      2.97006      0.15094      3.39043        -0.000126     -0.000036     -0.001285
      1.71889      3.35967     30.96470        -0.001813     -0.000036      0.000486
      2.94364      1.84051     29.06348         0.000005     -0.001420      0.004555
      1.27667      3.72392     13.85929        -0.000805      0.000276      0.000501
      2.89659      2.05297     15.34199         0.000107     -0.000617      0.001082
      1.29143      0.15157      2.51163         0.011440     -0.001191     -0.003153
      1.38761      1.63228     38.10239         0.003830     -0.000356      0.001484
      2.92165      1.86782      0.54943         0.005053     -0.000501     -0.002275
      1.34591      1.62964     32.84726         0.007831     -0.000202     -0.000701
      3.04528      3.34865     35.75468        -0.001266      0.000089      0.000023
      3.13345      1.86843      4.86900        -0.007306     -0.000198     -0.000398
      3.13400      1.86482     10.22326        -0.001502      0.000227      0.004646
      1.44338      3.58415      7.83798        -0.003409      0.000783     -0.002039
 -----------------------------------------------------------------------------------
    total drift:                                0.013051      0.000466     -0.001948
```

The stress that the unstrained cell keeps does work on any strain, which would favour one sign. So the strain energy is the energy less V₀ σ₀:ε, where ε is the whole strain of the relaxed cell. Together, the points are:

| misfit (%) | energy (meV/atom) | strain energy (meV/atom) | from the elastic tensor (meV/atom) | mean tension in the plane (GPa) | strain along the normal (%) | space group |
| --- | --- | --- | --- | --- | --- | --- |
| -2.0 | 2.28 | 2.22 | 2.01 | -1.523 | 1.78 | P1 |
| 0.0 | 0.00 | 0.00 | 0.00 | 0.000 | 0.00 | P1 |
| 2.0 | 1.71 | 1.77 | 2.01 | 1.262 | -1.69 | P1 |

The elastic tensor gives this plane a biaxial modulus M of 68.5 GPa, an energy of M e² per volume, and a strain along the normal of -0.99 e. The strain energies depart from that as the response stops being linear.

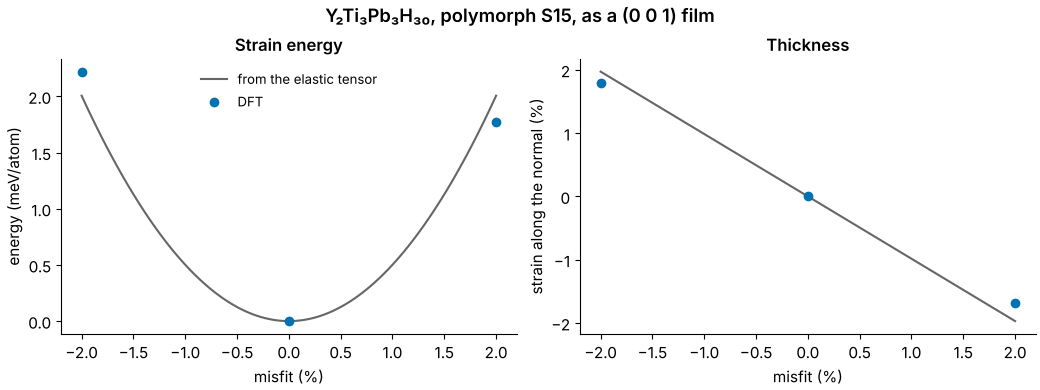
The strain energy of polymorph S15 when its (0 0 1) plane is stretched or squeezed equally in all directions (left), and its strain along the normal (right). The grey lines are what the elastic tensor predicts.

Too few pressures are left for a fit.

### Runs that are left out

The relaxation at 2 GPa is left out, since its atoms were still moving when it stopped, with a force of 205 meV/Å. Its last point was:

```
DAV:   9    -0.361206066270E+03   -0.16028E-05   -0.15352E-05 22485   0.213E-02
   1 F= -.36120607E+03 E0= -.36120607E+03  d E =0.000000E+00
  in kB      14.12379    13.61628    12.24055     0.40990    -0.04762     0.14152
```

The last point's cell, positions and forces are:

```
  volume of cell :      362.81
      direct lattice vectors                 reciprocal lattice vectors
     3.259643916 -0.002787016  0.010066391     0.306797854  0.000136296 -0.005103893
    -0.001775907  3.338995201 -0.017585036     0.000290271  0.299433035 -0.011091753
     0.553918706  1.234064849 33.329319377    -0.000092508  0.000157944  0.029999302

 POSITION                                       TOTAL-FORCE (eV/Angst)
 -----------------------------------------------------------------------------------
      1.41604      3.69073     16.12554         0.019511     -0.025553     -0.035074
      1.45643      3.73582     18.96925         0.039294     -0.123572     -0.134785
      3.06116      2.03538     17.02375         0.012168     -0.003057      0.011739
      1.64830      3.23513     15.58508        -0.020207      0.022798      0.034160
      3.21087      1.56583     20.40351        -0.024767      0.069998     -0.078227
      3.08721      2.07913     19.87697         0.024996     -0.067408      0.076438
      1.10226      1.78491      1.78865        -0.000897     -0.001505     -0.001209
      1.63458      3.00805     33.00741        -0.001043     -0.001376     -0.000495
      1.58630      1.32490     29.88151        -0.000908     -0.001931     -0.003182
      3.21357      1.31264     28.22804        -0.001157     -0.001882      0.001186
      1.58268      2.98529     28.14743        -0.001258     -0.001869      0.000726
      3.22078      2.97829     26.65917        -0.001391     -0.002165     -0.000508
      3.22609      1.33816     33.02375        -0.000547     -0.001174     -0.000508
      2.75786      0.11386      1.67464        -0.000771     -0.000974     -0.000678
      1.57798      2.99833     31.07762        -0.000918     -0.001223     -0.000432
      3.21815      1.32691     31.07447        -0.000743     -0.001373     -0.001559
      3.26263      1.61928     14.71379        -0.043711      0.055496     -0.104168
      3.23804      1.55612     17.56317        -0.011456      0.005258     -0.013002
      1.57618      3.27505     21.28995        -0.017122      0.045406      0.056862
      1.46194      3.76368     21.84007         0.018768     -0.043308     -0.059170
      1.20331      3.01960     24.77117        -0.000826     -0.003074      0.004065
      3.14172      2.08297     22.62142         0.006934     -0.109029      0.173345
      1.58400      3.22348     18.43965        -0.038822      0.123382      0.133597
      1.63503      3.33181     12.75625        -0.049359      0.058763      0.136140
      3.22027      1.29466     25.30828        -0.001951     -0.001611     -0.003320
      2.76449      3.45779      3.59122        -0.000469      0.000031     -0.000831
      1.96960      3.02220     24.77137        -0.000950     -0.002976      0.003669
      3.17067      1.68353     23.25751        -0.006303      0.110954     -0.170661
      1.41473      3.61980     13.41297         0.049476     -0.060250     -0.139095
      3.03698      1.95620     14.08708         0.045103     -0.051761      0.104222
      1.15282      0.11966      2.69693         0.001589      0.000610      0.009886
      1.58747      1.33217     32.00748         0.004092      0.007070      0.004998
      2.71369      1.77828      0.67955         0.003092      0.004826      0.008469
      1.58491      1.29736     26.65658         0.001724      0.002519     -0.008049
      3.20729      2.98776     29.60995         0.000263      0.000901     -0.006312
      0.27777      1.79743      5.12857         0.003534     -0.000920     -0.000281
      3.27462      1.79770     10.44468        -0.002923     -0.001055      0.000071
      1.70037      3.45402      7.95523        -0.002045      0.001034      0.001972
 -----------------------------------------------------------------------------------
    total drift:                                0.010557      0.017322      0.016302
```

The relaxation at 5 GPa is left out, since its atoms were still moving when it stopped, with a force of 279 meV/Å. Its last point was:

```
DAV:  12    -0.360586354872E+03   -0.88519E-06   -0.26722E-06 16185   0.109E-02
   1 F= -.36058635E+03 E0= -.36058635E+03  d E =0.000000E+00
  in kB      43.56678    45.37071    45.21871    -0.27603    -0.72285     0.13401
```

The last point's cell, positions and forces are:

```
  volume of cell :      333.10
      direct lattice vectors                 reciprocal lattice vectors
     3.215970662 -0.002780880  0.013697008     0.310974456  0.000081384 -0.006169375
    -0.001572451  3.289555146 -0.035866774     0.000305196  0.303884009 -0.009961144
     0.624215098  1.031200088 31.477883078    -0.000134967  0.000346218  0.031759672

 POSITION                                       TOTAL-FORCE (eV/Angst)
 -----------------------------------------------------------------------------------
      1.44052      3.60173     15.39804        -0.045358      0.099220      0.097110
      1.48150      3.67038     17.94474         0.017001     -0.003398     -0.020959
      3.06347      1.98524     16.14416         0.017751     -0.004932      0.018746
      1.70937      3.15875     14.87331         0.052155     -0.092751     -0.100604
      3.28710      1.56894     19.20305         0.041155     -0.116497      0.115538
      3.06572      2.05648     18.69719        -0.036171      0.121372     -0.108193
      1.05158      1.70573      1.81367        -0.000499     -0.000459     -0.000556
      1.65585      2.71705     31.18418        -0.000474     -0.000867      0.000557
      1.60006      1.04056     28.05422         0.000547      0.000005     -0.000923
      3.20595      1.01776     26.41062         0.001242      0.000308     -0.000322
      1.59721      2.66673     26.32027         0.001240     -0.000394     -0.001950
      3.21352      2.64764     24.84849         0.001573      0.000566     -0.000669
      3.21915      1.07152     31.21453        -0.000734     -0.000378      0.000267
      2.69271      0.06069      1.71912        -0.001220     -0.000199      0.001021
      1.59101      2.69635     29.25155        -0.000040     -0.000844      0.001162
      3.21088      1.04926     29.25976         0.000303     -0.000953      0.000269
      3.27808      1.60976     14.10061         0.045158     -0.068299      0.165887
      3.29348      1.51829     16.67243        -0.017248      0.008988     -0.017982
      1.64262      3.29061     20.02585        -0.000141     -0.049522     -0.042334
      1.50593      3.76979     20.57245        -0.004835      0.048070      0.044102
      1.22027      2.71483     23.03546        -0.000833     -0.003219     -0.001084
      3.13336      2.12144     21.10987        -0.010517      0.194630     -0.199182
      1.67088      3.18227     17.41945        -0.019777      0.006233      0.020107
      1.68446      3.26033     12.36466         0.002817     -0.007455     -0.006981
      3.21695      0.96949     23.48248         0.002148     -0.001910      0.009319
      2.69574      3.36082      3.62607        -0.002515     -0.000556      0.000036
      1.98805      2.71293     23.03396        -0.001521     -0.000724     -0.001898
      3.21955      1.69956     21.70793         0.012486     -0.191467      0.185377
      1.45668      3.56279     13.00514        -0.002930      0.006873      0.010252
      3.07440      1.87445     13.44281        -0.044009      0.074956     -0.163611
      1.10775      3.35946      2.70762        -0.001289     -0.004064      0.001709
      1.60158      1.06053     30.19446        -0.002264     -0.004448     -0.002373
      2.64324      1.69533      0.71289        -0.003354     -0.006627     -0.002323
      1.60155      0.99019     24.84462        -0.000091     -0.000629      0.006200
      3.19907      2.67658     27.77809        -0.001228     -0.002106     -0.001626
      0.33815      1.73119      5.14861         0.002167     -0.000772     -0.002392
      3.30633      1.73544     10.34395        -0.000014      0.001542     -0.002216
      1.76895      3.35157      7.85702        -0.000681      0.000705      0.000520
 -----------------------------------------------------------------------------------
    total drift:                               -0.003895     -0.007097     -0.001492
```

The relaxation at 10 GPa is left out, since its atoms were still moving when it stopped, with a force of 348 meV/Å. Its last point was:

```
DAV:  12    -0.359313729500E+03   -0.35283E-06   -0.26711E-06 15390   0.117E-02
   1 F= -.35931373E+03 E0= -.35931373E+03  d E =0.000000E+00
  in kB      93.50876    92.77970    90.71353     0.19362     1.34146    -0.19963
```

The last point's cell, positions and forces are:

```
  volume of cell :      305.35
      direct lattice vectors                 reciprocal lattice vectors
     3.135953532  0.006404385  0.032887302     0.318973977 -0.000883897 -0.008572005
     0.007646347  3.211902933 -0.046664330    -0.000544599  0.311217165 -0.008675575
     0.816928788  0.846403006 30.311563972    -0.000346917  0.000480075  0.032986654

 POSITION                                       TOTAL-FORCE (eV/Angst)
 -----------------------------------------------------------------------------------
      1.49735      3.41783     14.98447        -0.005760      0.046221      0.015068
      1.49615      3.45766     17.34076         0.038612     -0.005256     -0.022158
      3.08951      1.83487     15.61995         0.085383     -0.147136      0.186914
      1.81109      2.97451     14.48435         0.024693     -0.027965     -0.037300
      3.34376      1.45299     18.48176         0.038796     -0.075201      0.064984
      3.08040      1.90241     17.96254        -0.038564      0.088423     -0.101927
      0.89207      1.65783      1.85258        -0.007447     -0.001162      0.000908
      1.72665      2.50805     30.03258        -0.006709     -0.001591      0.001864
      1.73643      0.87055     26.83875         0.001238     -0.005004      0.007179
      3.31425      0.84769     25.22099        -0.003384     -0.006705     -0.000401
      1.75273      2.45309     25.11050         0.000546     -0.005355      0.004598
      3.33076      2.42963     23.64768        -0.000030     -0.007470      0.009206
      3.28045      0.89261     30.09047        -0.001518     -0.004167     -0.001865
      2.45854      0.06729      1.78844        -0.008110     -0.001815      0.000719
      1.72834      2.48696     28.07422        -0.002957     -0.003796      0.000898
      3.29624      0.88765     28.09501        -0.000825     -0.002740      0.003137
      3.34836      1.51919     13.78111        -0.052229      0.048030     -0.162339
      3.32736      1.36409     16.14791        -0.095306      0.157202     -0.176106
      1.83168      3.21904     19.25832        -0.029270     -0.001963      0.012576
      1.64800      3.69976     19.79075         0.007419     -0.003680     -0.009568
      1.37561      2.52271     21.88670         0.014442     -0.012599      0.014192
      3.24708      2.11291     20.14306         0.093896     -0.124037      0.311495
      1.74770      3.01697     16.80189        -0.013484      0.007426      0.048013
      1.84811      3.10604     12.16132         0.014970      0.002668     -0.027568
      3.33963      0.76685     22.28355         0.003177      0.017261     -0.032629
      2.44187      3.28123      3.74123        -0.005410     -0.002781     -0.003268
      2.14432      2.50312     21.88093        -0.008336     -0.012092      0.023236
      3.35549      1.65392     20.72870        -0.082165      0.119215     -0.293122
      1.58603      3.42605     12.77735        -0.003398      0.039810      0.043890
      3.17375      1.80511     13.11234         0.049315     -0.082493      0.163473
      0.88836      3.27209      2.78876        -0.004166      0.000818      0.001509
      1.71955      0.89180     29.03830        -0.013351     -0.000642     -0.008744
      2.46844      1.66248      0.75432        -0.002721     -0.001833     -0.009089
      1.75680      0.80393     23.65041         0.006476      0.024462     -0.014916
      3.30787      2.47204     26.58206        -0.005289     -0.001051      0.015034
      0.54832      1.68404      5.23212         0.005666     -0.001191     -0.016788
      0.31847      1.62100     10.30832        -0.006464     -0.000628      0.003448
      1.91825      3.11285      7.82732         0.012264     -0.011184     -0.014551
 -----------------------------------------------------------------------------------
    total drift:                                0.004515      0.002040      0.002947
```

### How far to trust it

These runs follow this polymorph alone, in its own cell and symmetry, so they would miss most transitions.
